# Inelastic neutron scattering: Sr2CdSi6Pb3O18, polymorph F2

The nominal charges in Sr2CdSi6Pb3O18 are Sr +2, Cd +2, Si +4, Pb +2 and O -2.

The phonons here are calculated in the learned interatomic potential that was used for the structure search.

A neutron that creates a phonon loses that phonon's energy, so the scattering at each momentum transfer Q maps the spectrum. For one mode of angular frequency ω and eigenvector e, the strength is |Σ b·exp(−Q·U·Q/2)·(Q·e)/√m|²·(n + 1)·ħ/(2ω). Σ runs over the primitive cell's N atoms, b is the natural element's coherent scattering length in pymatgen's table, U the atom's mean square displacement, m its mass and n the mode's occupation. The dynamical matrix is taken at Q with the atoms' positions in its phases, so e already holds the phase factor through which the atoms interfere. S(Q, E) is the sum of the strengths in an energy bin, averaged over the directions of Q, and divided by N and by the bin's width. Modes under 0.1 THz are left out.

Polymorph F2's values are those of ordering F2-1 (P1, 30 atoms) alone. It stands for 99% of the weight at 300 K, which is its own and that of any other orderings that weren't calculated and are assigned to it. It is periodic, so disorder among the sites isn't included.

## Polymorph F2

The phonons are the learned potential's, from a supercell of 2970 atoms. In each of 40 shells of Q, 0.25 1/Å thick, 100 vectors were drawn at random. The table gives S(Q, E) in thousandths of fm² per meV and atom, averaged over ranges of Q in 1/Å. Empty rows are skipped. Below the optical modes the scattering comes from few of the vectors, and is the least sure. Warming fills the low modes, but its thermal factor also weakens every one-phonon line, so the warm spectrum can lie under the cold one at high energies.

| Energy (meV) | 20 K, Q 0 to 2 | 20 K, Q 2 to 4 | 20 K, Q 4 to 6 | 20 K, Q 6 to 8 | 20 K, Q 8 to 10 | 300 K, Q 2 to 10 |
| --- | --- | --- | --- | --- | --- | --- |
| 0.0 to 2.6 | 0.5 | 11.4 | 11.4 | 32.4 | 27.9 | 163.0 |
| 2.6 to 5.2 | 0.8 | 10.2 | 26.0 | 47.8 | 72.2 | 168.2 |
| 5.2 to 7.9 | 3.0 | 29.7 | 79.3 | 132.9 | 220.1 | 338.0 |
| 7.9 to 10.5 | 2.1 | 23.1 | 61.5 | 104.6 | 169.8 | 206.4 |
| 10.5 to 13.1 | 1.7 | 15.8 | 51.3 | 83.2 | 125.5 | 130.9 |
| 13.1 to 15.7 | 2.2 | 18.9 | 55.7 | 91.0 | 143.7 | 126.1 |
| 15.7 to 18.3 | 2.0 | 17.1 | 50.7 | 78.7 | 126.2 | 98.0 |
| 18.3 to 20.9 | 2.3 | 18.3 | 49.5 | 85.8 | 131.5 | 93.4 |
| 20.9 to 23.6 | 2.4 | 17.3 | 50.8 | 80.0 | 127.1 | 85.0 |
| 23.6 to 26.2 | 1.9 | 13.5 | 40.8 | 67.6 | 98.8 | 63.9 |
| 26.2 to 28.8 | 1.6 | 13.5 | 38.5 | 65.5 | 99.7 | 58.3 |
| 28.8 to 31.4 | 0.8 | 7.6 | 19.8 | 33.1 | 51.2 | 28.7 |
| 31.4 to 34.0 | 0.9 | 6.6 | 19.2 | 31.7 | 48.1 | 26.6 |
| 34.0 to 36.7 | 1.4 | 12.7 | 34.0 | 58.4 | 84.9 | 44.8 |
| 36.7 to 39.3 | 1.4 | 11.8 | 32.1 | 54.3 | 81.9 | 41.5 |
| 39.3 to 41.9 | 1.5 | 10.8 | 29.5 | 47.3 | 73.3 | 36.6 |
| 41.9 to 44.5 | 0.6 | 4.3 | 11.7 | 20.4 | 29.7 | 14.8 |
| 44.5 to 47.1 | 1.2 | 6.9 | 19.6 | 33.8 | 50.3 | 24.0 |
| 47.1 to 49.7 | 1.1 | 6.2 | 18.0 | 29.6 | 49.6 | 21.9 |
| 49.7 to 52.4 | 0.5 | 3.3 | 10.3 | 16.2 | 28.1 | 12.1 |
| 52.4 to 55.0 | 0.2 | 2.4 | 7.5 | 10.7 | 19.1 | 8.3 |
| 55.0 to 57.6 | 1.1 | 7.1 | 21.2 | 36.8 | 59.2 | 25.2 |
| 57.6 to 60.2 | 0.9 | 5.5 | 15.2 | 27.5 | 41.8 | 17.7 |
| 60.2 to 62.8 | 1.3 | 6.9 | 19.7 | 34.3 | 54.1 | 22.3 |
| 62.8 to 65.4 | 0.8 | 3.7 | 10.7 | 17.1 | 29.9 | 11.8 |
| 65.4 to 68.1 | 0.0 | 0.0 | 0.0 | 0.1 | 0.0 | 0.0 |
| 68.1 to 70.7 | 0.0 | 0.0 | 0.1 | 0.0 | 0.1 | 0.0 |
| 70.7 to 73.3 | 0.5 | 3.1 | 10.0 | 16.0 | 28.1 | 11.3 |
| 78.5 to 81.2 | 0.1 | 0.2 | 0.6 | 1.1 | 1.2 | 0.6 |
| 81.2 to 83.8 | 1.0 | 2.8 | 8.1 | 14.7 | 24.3 | 9.5 |
| 83.8 to 86.4 | 0.0 | 0.3 | 0.5 | 0.9 | 1.3 | 0.6 |
| 86.4 to 89.0 | 0.1 | 0.9 | 1.7 | 3.8 | 5.4 | 2.3 |
| 89.0 to 91.6 | 0.1 | 0.9 | 2.2 | 3.9 | 5.6 | 2.4 |
| 91.6 to 94.2 | 0.5 | 3.2 | 7.3 | 14.6 | 21.2 | 8.9 |
| 94.2 to 96.9 | 0.0 | 0.1 | 0.3 | 0.5 | 0.9 | 0.3 |
| 107.3 to 110.0 | 0.2 | 1.5 | 2.9 | 6.0 | 8.0 | 3.4 |
| 110.0 to 112.6 | 0.5 | 3.7 | 7.6 | 17.0 | 22.7 | 9.8 |
| 112.6 to 115.2 | 0.5 | 2.9 | 6.0 | 13.4 | 17.1 | 7.5 |
| 115.2 to 117.8 | 0.3 | 2.4 | 4.3 | 10.5 | 12.5 | 5.6 |
| 117.8 to 120.4 | 0.6 | 4.3 | 7.9 | 18.5 | 23.5 | 10.2 |
| 120.4 to 123.0 | 0.6 | 3.5 | 6.6 | 15.5 | 20.3 | 8.7 |
| 123.0 to 125.7 | 0.2 | 1.6 | 2.9 | 6.5 | 8.5 | 3.7 |
| 125.7 to 128.3 | 0.3 | 1.8 | 3.1 | 7.5 | 9.1 | 4.1 |
| 128.3 to 130.9 | 0.1 | 1.2 | 2.0 | 4.3 | 4.7 | 2.4 |
| 130.9 to 133.5 | 0.0 | 0.4 | 0.8 | 2.3 | 2.4 | 1.1 |

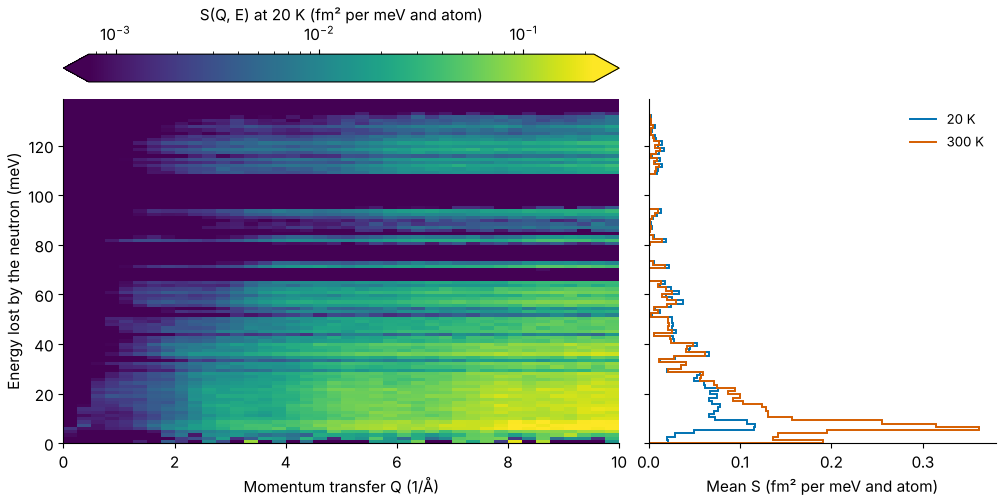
The coherent one-phonon scattering by a powder of F2 at 20 K (left, on a logarithmic scale), and its mean over Q from 2 to 10 1/Å at two temperatures (right). The speckle comes from sampling 100 vectors in each shell of Q.

These are the peaks of the mean spectrum at 20 K. A peak is a bin, 1.31 meV wide, that stands over three combined standard errors above the dip between it and any higher one. The search starts after the first bin that lies wholly above 0.1 THz, and at most the ten highest are listed.

| Energy (meV) | THz | S (fm² per meV and atom) | Standard error of S over ten batches of directions |
| --- | --- | --- | --- |
| 7.2 | 1.74 | 0.1161 | ±0.0022 |
| 15.1 | 3.64 | 0.0783 | ±0.0011 |
| 19.0 | 4.59 | 0.0751 | ±0.0013 |
| 21.6 | 5.22 | 0.0756 | ±0.0013 |
| 28.1 | 6.80 | 0.0558 | ±0.0010 |
| 32.1 | 7.75 | 0.0407 | ±0.0009 |
| 36.0 | 8.70 | 0.0666 | ±0.0011 |
| 39.9 | 9.65 | 0.0528 | ±0.0008 |
| 56.9 | 13.77 | 0.0374 | ±0.0006 |
| 60.9 | 14.72 | 0.0334 | ±0.0004 |

## Limits

As a test, six supercells were drawn from the harmonic phonons' own distribution of displacements, with zero-point motion. This is the rms force that the harmonic constants miss in them, as a share of the whole, at the first of 100, 300 and 600 K where it passes 40%. The test's supercell is smaller than the phonons', and has harmonic constants of its own. A large share need not shift an element's mean frequency much.

| T (K) | All atoms of F2 | O | Si | Sr | Cd | Pb |
| --- | --- | --- | --- | --- | --- | --- |
| 600 | 26% | 27% | 23% | 32% | 40% | 42% |

The bars cover the sampling alone. Incoherent scattering, absorption, scattering by several phonons and the modes' widths are left out, as is which Q and E an instrument can reach. For Pb in F2 42% of the rms force isn't harmonic at 600 K, so that element's motion is rough from there. No separate long-range electric term is added to the phonons, so the splitting of longitudinal from transverse optical modes is missing at Γ and rough near it. Neutrons are strongly absorbed by natural Cd, and that absorption is left out. The scattering length of Cd is complex and depends on energy, and one real number is used for it.
